# The electronic properties of each polymorph of MgHg2B12O21

The nominal charges in MgHg2B12O21 are Mg +2, Hg +2, B +3 and O -2. A search with a learned interatomic potential found its low states, of which a few were chosen to stand for the rest. The states were relaxed in DFT (VASP 6.6.1, r²SCAN+rVV10, PAW, a cutoff of 600 eV, no spin-orbit coupling and no U), keeping their symmetry. They were picked by the potential's energies, as the lowest states of the close polymorphs and of some unlike ones, with samples of the orderings, so some low states are left out. The relaxations used a coarser k-mesh than the final energies and bands. A structure is given by its space group, its conventional cell in Å and degrees, and one atom of each site, with its Wyckoff position and fractional coordinates. Wave vectors and meshes refer to the primitive cell that was calculated, which isn't always the one printed. An atom's neighbours are those within 1.2 times the distance of its nearest, with each distance scaled by the two atoms' covalent radii, and any within the sum of those radii.

The states, with their space group (at a looser tolerance than in the listed structures), their energy in meV per atom above the lowest in DFT and in the learned potential, their volume in Å³/atom, and their r²SCAN+rVV10 gap in eV:
F2-1 (one ordering of polymorph F2), R32: 0.0, +1.4, 9.34, 3.18 (6.24 in the hybrid)
F1-1 (one ordering of polymorph F1), P1: +1.4, 0.0, 10.57, 2.74 (5.65 in the hybrid)
F3-1 (one ordering of polymorph F3), P1: +3.7, +3.4, 9.40, 3.34 (6.37 in the hybrid)
S8 (an ordered state), P1: +8.9, +6.4, 10.73, 2.82 (5.76 in the hybrid)
S7 (an ordered state), P1: +9.0, +6.0, 10.80, 2.87 (5.83 in the hybrid)
S9 (an ordered state), P1: +9.3, +7.0, 10.78, 2.82 (5.74 in the hybrid)
S4 (an ordered state), P1: +9.7, +4.8, 8.89, 3.79 (6.84 in the hybrid)
S6 (an ordered state), P1: +10.4, +5.6, 8.86, 3.53 (6.56 in the hybrid)
F1-SQS (a special quasirandom structure of polymorph F1), P1: +14.0, +14.1, 10.22, 2.99 (5.89 in the hybrid)
The hybrid's share of exact exchange is 1/ε∞. For F1-1, S4, S7, F1-SQS, F3-1, S8, S9 and S6 it was taken from another low structure's ε∞. Any other ordering takes its framework's.

The polymorphs in DFT, with the static energy of the lowest state calculated for each, in meV per atom above the lowest of all and then against the competing mixture:
F2: 0.0, +44.1
F1: +1.4, +45.5
F3: +3.7, +47.8
S8: +8.9, +53.0
S7: +9.0, +53.1
S9: +9.3, +53.5
S4: +9.7, +53.8
S6: +10.4, +54.5
In static DFT MgHg2B12O21 lies 44.1 meV/atom above MgB4O7 and HgB4O7, which are DFT's lowest mixture of the solids that the potential put in a mixture at any temperature. With the potential's free energies shifted by DFT, the lowest polymorph with DFT and its free energy above the products in meV per atom are F2 at +41.5 at 100 K, F1 at +40.9 at 300 K, F1 at +38.6 at 450 K, F1 at +36.2 at 600 K and F1 at +43.5 at 900 K. On that basis, at 100, 300, 450 and 600 K MgHg2B12O21 is unstable, and would split into HgB4O7 and MgB4O7; at 900 K it is unstable, and would split into B2O3, MgB4O7, Hg gas and O2 gas.

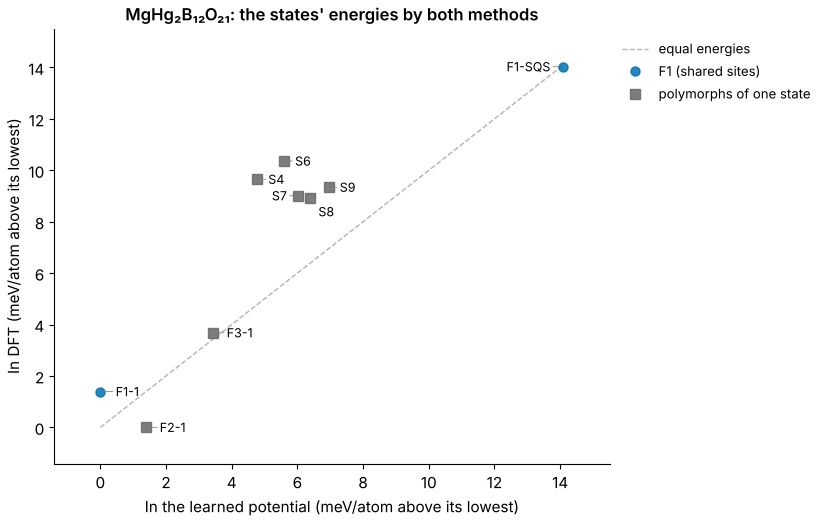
The static energies of the 9 states relaxed in r²SCAN+rVV10 against the learned potential's, by polymorph. DFT puts F2-1 lowest, and the potential's lowest of these, F1-1, 1.4 meV/atom above it. After a common shift the two differ by 2.0 meV/atom, as a root mean square.

## Each polymorph's properties

The polymorphs' properties are for static structures, with no thermal expansion and no shift of the gap by vibrations.

Polymorph F2, from its one ordering with a weight in DFT, F2-1:
volume: 9.34 Å³/atom
r²SCAN+rVV10 gap: 3.184 eV
r²SCAN+rVV10 direct gap: 3.184 eV
gap in the hybrid: 6.238 eV
mean inverse hole mass: 0.13 per electron mass
mean inverse electron mass: 1.11 per electron mass
framework's ε∞: 3.08

Polymorph F1, from its one ordering with a weight in DFT, F1-1:
volume: 10.57 Å³/atom
r²SCAN+rVV10 gap: 2.739 eV
r²SCAN+rVV10 direct gap: 2.739 eV
gap in the hybrid: 5.645 eV
mean inverse hole mass: 0.20 per electron mass
mean inverse electron mass: 1.17 per electron mass

Polymorph F3, from its one ordering with a weight in DFT, F3-1:
volume: 9.40 Å³/atom
r²SCAN+rVV10 gap: 3.340 eV
r²SCAN+rVV10 direct gap: 3.406 eV
gap in the hybrid: 6.366 eV
mean inverse hole mass: 0.23 per electron mass
mean inverse electron mass: 0.97 per electron mass

Polymorph S8, which is taken as one ordered structure:
volume: 10.73 Å³/atom
r²SCAN+rVV10 gap: 2.825 eV
r²SCAN+rVV10 direct gap: 2.830 eV
gap in the hybrid: 5.760 eV
mean inverse hole mass: 0.10 per electron mass
mean inverse electron mass: 1.11 per electron mass

Polymorph S7, which is taken as one ordered structure:
volume: 10.80 Å³/atom
r²SCAN+rVV10 gap: 2.872 eV
r²SCAN+rVV10 direct gap: 2.923 eV
gap in the hybrid: 5.827 eV
mean inverse hole mass: 0.12 per electron mass
mean inverse electron mass: 1.14 per electron mass

Polymorph S9, which is taken as one ordered structure:
volume: 10.78 Å³/atom
r²SCAN+rVV10 gap: 2.821 eV
r²SCAN+rVV10 direct gap: 2.900 eV
gap in the hybrid: 5.738 eV
mean inverse hole mass: 0.13 per electron mass
mean inverse electron mass: 0.98 per electron mass

Polymorph S4, which is taken as one ordered structure:
volume: 8.89 Å³/atom
r²SCAN+rVV10 gap: 3.786 eV
r²SCAN+rVV10 direct gap: 3.842 eV
gap in the hybrid: 6.843 eV
mean inverse hole mass: 0.33 per electron mass
mean inverse electron mass: 0.98 per electron mass

Polymorph S6, which is taken as one ordered structure:
volume: 8.86 Å³/atom
r²SCAN+rVV10 gap: 3.527 eV
r²SCAN+rVV10 direct gap: 3.755 eV
gap in the hybrid: 6.561 eV
mean inverse hole mass: 0.52 per electron mass
mean inverse electron mass: 1.06 per electron mass

The mean density of states of polymorph F1 at 300 K, per eV and atom, every 0.2 eV from -8 eV, with each ordering's valence top or Fermi level at 0:
0.18 0.28 0.39 0.30 0.39 0.42 0.26 0.38 0.35 0.30 0.44 0.37 0.55 0.54 0.66 0.60 0.58 0.57 0.52 0.44 0.49 0.41 0.46 0.47 0.42 0.46 0.44 0.49 0.56 0.55 0.56 0.62 0.68 0.84 0.74 0.70 0.40 0.33 0.22 0.14 0.13 0.01 0.00 0.00 0.00 0.00 0.00 0.00 0.00 0.00 0.00 0.00 0.00 0.00 0.02 0.06 0.10 0.07 0.03 0.00 0.02 0.18 0.08 0.00 0.00 0.00 0.00 0.00 0.00 0.00 0.07 0.14 0.10 0.16 0.14 0.24 0.28 0.16 0.15 0.25 0.29 0.32 0.32 0.34 0.25 0.22 0.23 0.26 0.19 0.16 0.22 0.21 0.19 0.19 0.22 0.22 0.22 0.22 0.24 0.29 0.29 0.32 0.35 0.34 0.36 0.41 0.37 0.31 0.36 0.34 0.40

The mean density of states of polymorph F1 at 900 K, per eV and atom, every 0.2 eV from -8 eV, with each ordering's valence top or Fermi level at 0:
0.18 0.28 0.39 0.30 0.39 0.42 0.26 0.38 0.35 0.30 0.44 0.37 0.55 0.54 0.66 0.60 0.58 0.57 0.52 0.44 0.49 0.41 0.46 0.47 0.42 0.46 0.44 0.49 0.56 0.55 0.56 0.62 0.68 0.84 0.74 0.70 0.40 0.33 0.22 0.14 0.13 0.01 0.00 0.00 0.00 0.00 0.00 0.00 0.00 0.00 0.00 0.00 0.00 0.00 0.02 0.06 0.10 0.07 0.03 0.00 0.02 0.18 0.08 0.00 0.00 0.00 0.00 0.00 0.00 0.00 0.07 0.14 0.10 0.16 0.14 0.24 0.28 0.16 0.15 0.25 0.29 0.32 0.32 0.34 0.25 0.22 0.23 0.26 0.19 0.16 0.22 0.21 0.19 0.19 0.22 0.22 0.22 0.22 0.24 0.29 0.29 0.32 0.35 0.34 0.36 0.41 0.37 0.31 0.36 0.34 0.40

The mean density of states of polymorph F2 at 300 K, per eV and atom, every 0.2 eV from -8 eV, with each ordering's valence top or Fermi level at 0:
0.05 0.37 0.39 0.53 0.52 0.43 0.32 0.38 0.26 0.32 0.45 0.51 0.46 0.53 0.49 0.53 0.49 0.77 0.39 0.35 0.30 0.34 0.37 0.35 0.37 0.43 0.40 0.36 0.41 0.55 0.73 0.74 0.73 0.73 0.75 0.57 0.42 0.28 0.36 0.64 0.24 0.01 0.00 0.00 0.00 0.00 0.00 0.00 0.00 0.00 0.00 0.00 0.00 0.00 0.00 0.00 0.01 0.05 0.11 0.16 0.20 0.03 0.00 0.00 0.00 0.00 0.00 0.00 0.00 0.00 0.00 0.00 0.00 0.00 0.07 0.25 0.33 0.35 0.20 0.24 0.15 0.09 0.19 0.15 0.23 0.21 0.03 0.02 0.07 0.10 0.19 0.17 0.26 0.26 0.21 0.18 0.21 0.32 0.37 0.40 0.35 0.33 0.40 0.39 0.35 0.40 0.43 0.42 0.43 0.39 0.36

The mean density of states of polymorph F2 at 900 K, per eV and atom, every 0.2 eV from -8 eV, with each ordering's valence top or Fermi level at 0:
0.05 0.37 0.39 0.53 0.52 0.43 0.32 0.38 0.26 0.32 0.45 0.51 0.46 0.53 0.49 0.53 0.49 0.77 0.39 0.35 0.30 0.34 0.37 0.35 0.37 0.43 0.40 0.36 0.41 0.55 0.73 0.74 0.73 0.73 0.75 0.57 0.42 0.28 0.36 0.64 0.24 0.01 0.00 0.00 0.00 0.00 0.00 0.00 0.00 0.00 0.00 0.00 0.00 0.00 0.00 0.00 0.01 0.05 0.11 0.16 0.20 0.03 0.00 0.00 0.00 0.00 0.00 0.00 0.00 0.00 0.00 0.00 0.00 0.00 0.07 0.25 0.33 0.35 0.20 0.24 0.15 0.09 0.19 0.15 0.23 0.21 0.03 0.02 0.07 0.10 0.19 0.17 0.26 0.26 0.21 0.18 0.21 0.32 0.37 0.40 0.35 0.33 0.40 0.39 0.35 0.40 0.43 0.42 0.43 0.39 0.36

The mean density of states of polymorph F3 at 300 K, per eV and atom, every 0.2 eV from -8 eV, with each ordering's valence top or Fermi level at 0:
0.10 0.44 0.48 0.47 0.53 0.42 0.36 0.35 0.29 0.36 0.36 0.45 0.49 0.52 0.48 0.53 0.62 0.59 0.43 0.41 0.35 0.30 0.27 0.28 0.34 0.42 0.44 0.47 0.50 0.60 0.70 0.72 0.72 0.74 0.62 0.44 0.39 0.34 0.43 0.57 0.26 0.01 0.00 0.00 0.00 0.00 0.00 0.00 0.00 0.00 0.00 0.00 0.00 0.00 0.00 0.00 0.00 0.02 0.10 0.14 0.06 0.19 0.04 0.00 0.00 0.00 0.00 0.00 0.00 0.00 0.00 0.00 0.00 0.01 0.08 0.23 0.27 0.31 0.36 0.32 0.22 0.21 0.16 0.10 0.17 0.08 0.06 0.11 0.13 0.13 0.16 0.15 0.16 0.23 0.21 0.19 0.26 0.29 0.35 0.33 0.36 0.35 0.41 0.48 0.50 0.49 0.42 0.36 0.42 0.39 0.40

The mean density of states of polymorph F3 at 900 K, per eV and atom, every 0.2 eV from -8 eV, with each ordering's valence top or Fermi level at 0:
0.10 0.44 0.48 0.47 0.53 0.42 0.36 0.35 0.29 0.36 0.36 0.45 0.49 0.52 0.48 0.53 0.62 0.59 0.43 0.41 0.35 0.30 0.27 0.28 0.34 0.42 0.44 0.47 0.50 0.60 0.70 0.72 0.72 0.74 0.62 0.44 0.39 0.34 0.43 0.57 0.26 0.01 0.00 0.00 0.00 0.00 0.00 0.00 0.00 0.00 0.00 0.00 0.00 0.00 0.00 0.00 0.00 0.02 0.10 0.14 0.06 0.19 0.04 0.00 0.00 0.00 0.00 0.00 0.00 0.00 0.00 0.00 0.00 0.01 0.08 0.23 0.27 0.31 0.36 0.32 0.22 0.21 0.16 0.10 0.17 0.08 0.06 0.11 0.13 0.13 0.16 0.15 0.16 0.23 0.21 0.19 0.26 0.29 0.35 0.33 0.36 0.35 0.41 0.48 0.50 0.49 0.42 0.36 0.42 0.39 0.40

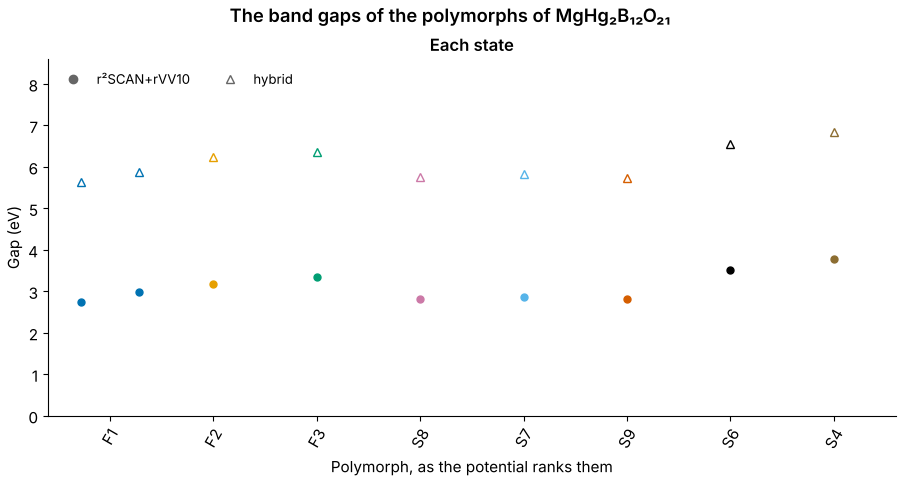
The gaps of each polymorph's states that have DFT, with the hybrid's as triangles; in r²SCAN+rVV10 F1 has 2.74 to 2.99 eV, counting the cell that began quasirandom.

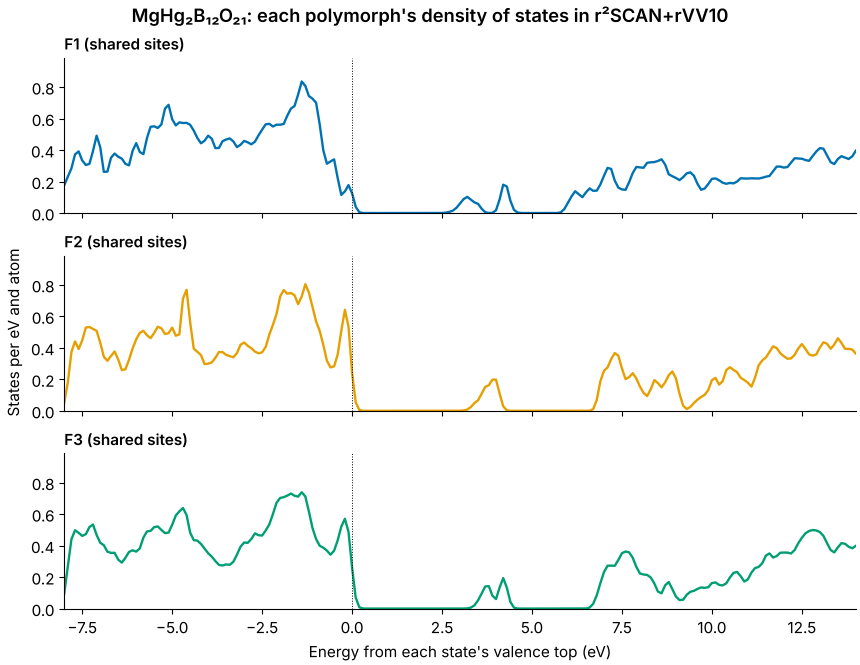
The density of states of F1, F2 and F3, the lowest 3 polymorphs in the potential at 300 K that have DFT. Each state's valence top is put at 0, and each is smeared by 0.1 eV.
